# Phonon polaritons: Ba12Zr2Ti2Si3Ge3Pb2O36, polymorph F1

The nominal charges in Ba12Zr2Ti2Si3Ge3Pb2O36 are Ba +2, Zr +4, Ti +4, Si +4, Ge +4, Pb +4 and O -2.

The state of this polymorph that was run is F1-1.

The modes are from r²SCAN+rVV10, and the response to a field from r²SCAN, in our DFT code.

Light and a polar vibration of the same frequency mix into a phonon polariton. Its wave vector is k = 2πν√ε(ν), where ε(ν) is ε∞ plus each mode's S/(ν₀² − ν²). The strengths S follow from the Born charges and the modes, and are printed in the log of the infrared spectrum.

With ε∞ of 4.107, 4.088 and 3.996 along x, y and z, and without damping, these give the following. A dash marks a negative permittivity, at which no wave travels. Only the diagonal is used, which is approximate in a crystal of this low symmetry.

| cm⁻¹ | ε xx | ε yy | ε zz | k/2π along x, y, z's fields (cm⁻¹) |
| --- | --- | --- | --- | --- |
| 15.4 | 21.35 | 18.54 | 16.07 | 71 66 62 |
| 30.4 | 22.60 | 19.03 | 16.41 | 145 133 123 |
| 45.4 | 27.70 | 20.08 | 17.09 | 239 203 188 |
| 60.4 | 8.17 | 21.57 | 18.39 | 173 281 259 |
| 75.4 | 20.83 | 29.57 | 19.81 | 344 410 336 |
| 90.4 | 24.59 | 20.07 | 21.63 | 448 405 420 |
| 105.4 | 28.82 | 31.15 | 26.76 | 566 588 545 |
| 120.4 | 26.80 | 23.80 | 32.31 | 623 587 684 |
| 135.4 | 33.42 | 23.83 | 40.63 | 783 661 863 |
| 150.4 | 13.78 | 35.15 | 20.54 | 558 892 682 |
| 165.4 | -266.79 | -8.05 | -73.41 | – – – |
| 180.4 | -13.91 | -152.08 | 15.20 | – – 703 |
| 195.4 | -0.57 | -13.88 | 13.15 | – – 709 |
| 210.4 | -35.00 | -90.00 | -1.10 | – – – |
| 225.4 | 13.89 | 6.60 | -4.93 | 840 579 – |
| 240.4 | -14.70 | -9.44 | 10.93 | – – 795 |
| 255.4 | 30.95 | 4.47 | 6.72 | 1421 540 662 |
| 270.4 | -37.44 | 7.35 | 18.54 | – 733 1164 |
| 285.4 | -30.43 | -24.06 | 13.78 | – – 1059 |
| 300.4 | 1.54 | 6.86 | -3.43 | 373 787 – |
| 315.4 | 4.70 | 20.18 | -3.19 | 684 1417 – |
| 330.4 | -0.64 | 75.22 | 3.79 | – 2866 643 |
| 345.4 | 1.93 | -6.38 | 2.72 | 480 – 570 |
| 360.4 | 0.19 | -2.41 | 7.58 | 158 – 992 |
| 375.4 | -10.58 | -5.62 | -17.84 | – – – |
| 390.4 | 4.71 | 4.08 | -3.63 | 847 788 – |
| 405.4 | 18.91 | 1.32 | 0.00 | 1763 465 – |
| 420.4 | -7.09 | 6.34 | 2.17 | – 1058 619 |
| 435.4 | 0.90 | 2.63 | 1.10 | 414 706 457 |
| 450.4 | 2.97 | 3.18 | 2.30 | 777 804 682 |
| 465.4 | 5.44 | 4.85 | -0.90 | 1086 1025 – |
| 480.4 | 7.28 | 4.89 | 1.51 | 1296 1062 590 |
| 495.4 | 85.91 | 38.22 | 4.05 | 4592 3063 997 |
| 510.4 | -6.58 | -1.44 | 1.26 | – – 573 |
| 525.4 | 1.00 | 4.00 | 4.50 | 526 1051 1115 |
| 540.4 | 5.08 | 4.73 | 8.34 | 1218 1176 1560 |
| 555.4 | 3.88 | 13.17 | 8.76 | 1094 2015 1644 |
| 570.4 | -1.90 | -4.87 | 10.29 | – – 1830 |
| 585.4 | 0.74 | -0.13 | -25.77 | 505 – – |
| 600.4 | 2.59 | 2.25 | 8.97 | 967 901 1798 |
| 615.4 | 3.71 | 3.31 | 0.01 | 1186 1120 57 |
| 630.4 | 4.82 | 4.20 | 2.29 | 1384 1292 954 |
| 645.4 | 14.57 | 8.35 | 12.16 | 2464 1865 2250 |
| 660.4 | 9.11 | 7.51 | 0.81 | 1993 1810 596 |
| 675.4 | 199.23 | 38.66 | 4.55 | 9533 4199 1441 |
| 690.4 | -4.60 | 1.67 | 1.40 | – 893 816 |
| 705.4 | -0.53 | -16.92 | 0.67 | – – 577 |
| 720.4 | 1.10 | -3.42 | 1.97 | 754 – 1012 |
| 735.4 | 3.50 | 1.58 | 3.90 | 1375 925 1452 |
| 750.4 | -11.40 | 4.24 | 4.96 | – 1545 1671 |
| 765.4 | 0.33 | 6.69 | -0.75 | 439 1980 – |
| 780.4 | 2.66 | 0.38 | 7.19 | 1273 484 2093 |
| 795.4 | 7.99 | 4.33 | 0.86 | 2248 1656 740 |
| 810.4 | 10.53 | 21.02 | 3.19 | 2630 3715 1448 |
| 825.4 | -1.95 | -2.90 | 0.34 | – – 478 |
| 840.4 | 1.12 | 0.77 | 11.43 | 889 736 2841 |
| 855.4 | 1.56 | 0.49 | 9.63 | 1070 599 2654 |
| 870.4 | 3.34 | 1.63 | 4.68 | 1590 1111 1883 |
| 885.4 | 1.08 | 1.40 | -4.91 | 920 1047 – |
| 900.4 | 1.50 | 1.62 | -0.06 | 1104 1145 – |
| 915.4 | 2.02 | 2.03 | 0.98 | 1299 1303 908 |
| 930.4 | 2.31 | 2.32 | 1.50 | 1415 1416 1139 |
| 945.4 | 2.57 | 2.59 | 1.85 | 1515 1523 1286 |
| 960.4 | 2.85 | 2.93 | 2.15 | 1620 1645 1409 |
| 975.4 | 3.24 | 3.55 | 2.54 | 1757 1839 1555 |
| 990.4 | 5.24 | 11.97 | 7.16 | 2268 3427 2651 |
| 1005.4 | 10.55 | 6.49 | 1.84 | 3265 2561 1364 |
| 1020.4 | 4.45 | 2.74 | 2.32 | 2152 1688 1555 |
| 1035.4 | 1.41 | 1.73 | 2.36 | 1231 1362 1591 |
| 1050.4 | 2.04 | 2.15 | 2.49 | 1499 1541 1658 |
| 1065.4 | 2.31 | 2.37 | 2.59 | 1619 1640 1715 |
| 1080.4 | 2.48 | 2.51 | 2.67 | 1701 1713 1766 |
| 1095.4 | 2.60 | 2.63 | 2.74 | 1767 1775 1814 |
| 1110.4 | 2.70 | 2.71 | 2.80 | 1824 1830 1859 |
| 1125.4 | 2.78 | 2.79 | 2.86 | 1876 1880 1903 |
| 1140.4 | 2.85 | 2.86 | 2.91 | 1924 1927 1945 |
| 1155.4 | 2.91 | 2.91 | 2.95 | 1970 1972 1986 |
| 1170.4 | 2.96 | 2.97 | 3.00 | 2014 2016 2026 |
| 1185.4 | 3.01 | 3.01 | 3.04 | 2056 2057 2065 |
| 1200.4 | 3.05 | 3.06 | 3.07 | 2097 2098 2104 |
| 1215.4 | 3.09 | 3.10 | 3.10 | 2137 2138 2142 |
| 1230.4 | 3.13 | 3.13 | 3.14 | 2177 2177 2179 |
| 1245.4 | 3.16 | 3.17 | 3.17 | 2215 2216 2216 |
| 1260.4 | 3.20 | 3.20 | 3.19 | 2253 2254 2252 |
| 1275.4 | 3.23 | 3.23 | 3.22 | 2291 2291 2288 |

Where some of the whole tensor's principal values are negative and others positive the crystal is hyperbolic, and guides light on cones. These are the ranges over which the number of negative values stays the same, leaving out those narrower than 3 cm⁻¹:

| From (cm⁻¹) | To (cm⁻¹) | Signs |
| --- | --- | --- |
| 165 | 168 | two negative |
| 187 | 193 | two negative |
| 195 | 199 | one principal value negative |
| 214 | 219 | one principal value negative |
| 244 | 248 | two negative |
| 253 | 256 | one principal value negative |
| 269 | 274 | one principal value negative |
| 278 | 282 | one principal value negative |
| 283 | 289 | two negative |
| 292 | 297 | two negative |
| 300 | 304 | one principal value negative |
| 306 | 310 | one principal value negative |
| 313 | 317 | one principal value negative |
| 320 | 325 | one principal value negative |
| 332 | 336 | two negative |
| 337 | 342 | all three negative |
| 342 | 346 | two negative |
| 348 | 352 | two negative |
| 358 | 366 | one principal value negative |
| 370 | 374 | one principal value negative |
| 379 | 384 | one principal value negative |
| 391 | 397 | one principal value negative |
| 398 | 401 | two negative |
| 403 | 407 | one principal value negative |
| 407 | 410 | two negative |
| 411 | 416 | one principal value negative |
| 416 | 420 | two negative |
| 421 | 428 | two negative |
| 428 | 433 | one principal value negative |
| 440 | 443 | one principal value negative |
| 497 | 507 | one principal value negative |
| 508 | 512 | two negative |
| 512 | 520 | one principal value negative |
| 525 | 529 | one principal value negative |
| 532 | 541 | one principal value negative |
| 543 | 556 | one principal value negative |
| 562 | 568 | one principal value negative |
| 570 | 581 | one principal value negative |
| 584 | 599 | one principal value negative |
| 601 | 616 | one principal value negative |
| 648 | 659 | one principal value negative |
| 676 | 680 | one principal value negative |
| 680 | 697 | two negative |
| 697 | 703 | one principal value negative |
| 706 | 718 | one principal value negative |
| 718 | 727 | one principal value negative |
| 748 | 759 | one principal value negative |
| 760 | 768 | one principal value negative |
| 769 | 775 | one principal value negative |
| 776 | 783 | one principal value negative |
| 786 | 793 | one principal value negative |
| 799 | 802 | one principal value negative |
| 813 | 822 | one principal value negative |
| 822 | 826 | two negative |
| 827 | 843 | one principal value negative |
| 845 | 849 | two negative |
| 849 | 856 | one principal value negative |
| 862 | 866 | one principal value negative |
| 873 | 877 | one principal value negative |
| 882 | 892 | one principal value negative |
| 892 | 902 | one principal value negative |
| 992 | 1001 | one principal value negative |
| 1008 | 1015 | one principal value negative |
| 1023 | 1030 | one principal value negative |

A flat face binds a surface polariton near where ε rises through −1, and a small sphere resonates where it rises through −2. Taking each axis as if it were isotropic, and leaving out crossings that lie within 1 cm⁻¹ of a mode with strength along that axis:

| Axis | ε = −1 (cm⁻¹) | ε = −2 (cm⁻¹) |
| --- | --- | --- |
| x | 56, 159, 193, 246, 273, 276, 299, 308, 315, 322, 343, 350, 358, 410, 429, 519, 523, 533, 546, 566, 572, 583, 649, 700, 704, 755, 763, 801, 820, 828, 1012, 1025 | 56, 159, 246, 273, 276, 297, 308, 315, 321, 342, 350, 357, 409, 426, 517, 532, 545, 565, 570, 649, 697, 754, 762, 801, 819, 825, 1011, 1025 |
| y | 127, 219, 251, 293, 307, 319, 351, 365, 373, 379, 400, 418, 423, 441, 503, 511, 523, 532, 576, 584, 688, 714, 724, 762, 774, 778, 832, 847, 995, 1011, 1024 | 127, 218, 307, 319, 351, 361, 364, 371, 400, 418, 423, 502, 510, 531, 574, 583, 687, 713, 722, 762, 774, 777, 828, 846, 994, 1011 |
| z | 152, 159, 168, 202, 213, 226, 248, 280, 302, 342, 355, 363, 378, 394, 405, 413, 419, 465, 509, 598, 611, 655, 684, 704, 765, 792, 824, 849, 859, 864, 874, 890, 895, 994 | 152, 159, 168, 202, 208, 226, 248, 280, 301, 342, 355, 378, 394, 405, 411, 418, 423, 465, 509, 597, 608, 654, 683, 704, 765, 791, 824, 848, 858, 889, 893, 994 |

With a break of under 0.5 cm⁻¹ taken as none, the widest band in which ε is under −1 is 675.9–700.5 cm⁻¹ along x, 813.0–832.1 cm⁻¹ along y and 581.3–598.0 cm⁻¹ along z. Such a band can end within 1 cm⁻¹ of a mode, and so at a crossing that the table leaves out.

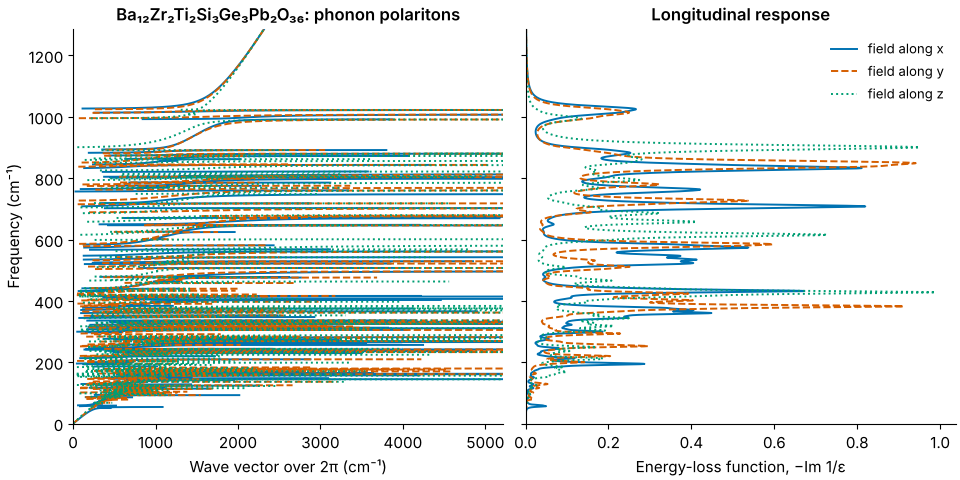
Left: the dispersion of light in polymorph F1 of Ba12Zr2Ti2Si3Ge3Pb2O36, without damping, for a field along each Cartesian axis. No wave travels where a curve is missing. Right: the energy-loss function with the assumed widths, which peaks at the longitudinal frequencies.

The widest ranges over which it is hyperbolic without a break, on a grid with steps of 0.21 cm⁻¹, are 813–860, 389–434 and 676–718 cm⁻¹.
